# Charges and bonding: Ag4B2OF8, polymorph S38

The nominal charges in Ag4B2OF8 are Ag +1, B +3, O -2 and F -1.

It is one ordered structure, in space group P1.

Bader's analysis divides space at the surfaces across which the electron density has no gradient, so that each nucleus has a basin. The basins were found in the density of all electrons, rebuilt from the projector-augmented waves, with the weights of Yu and Trinkle in critic2. The smooth valence density was then added up in them, since a grid can't resolve the cusps at the nuclei.

The cell has 30 atoms, and these vectors in Å, which fix the axes x, y and z and all fractional coordinates: a₁ = (6.6767, -0.1290, 0.0025); a₂ = (-2.8177, 6.0459, -0.0905); a₃ = (-0.9931, -1.5295, 9.2028). The density is that of r²SCAN+rVV10 in VASP at 600 eV, on a 3×3×2 mesh of k-points, and is tabulated on a grid of 96×96×144 points.

```
       N       E                     dE             d eps       ncg     rms          rms(c)
DAV:   1    -0.297037972304E+03   -0.29704E+03   -0.77391E+00  4824   0.173E+01    0.276E+00
DAV:   2    -0.296941062245E+03    0.96910E-01   -0.54885E-01  5112   0.743E+00    0.143E+00
DAV:   3    -0.296932365719E+03    0.86965E-02   -0.11370E-01  5040   0.204E+00    0.705E-01
DAV:   4    -0.296930810306E+03    0.15554E-02   -0.13671E-02  5104   0.970E-01    0.238E-01
DAV:   5    -0.296930137635E+03    0.67267E-03   -0.34581E-03  5944   0.452E-01    0.629E-02
DAV:   6    -0.296930223732E+03   -0.86097E-04   -0.94832E-04  4760   0.233E-01    0.414E-02
DAV:   7    -0.296930194942E+03    0.28790E-04   -0.13069E-04  4344   0.143E-01    0.186E-02
DAV:   8    -0.296930207279E+03   -0.12338E-04   -0.11685E-04  4168   0.670E-02    0.123E-02
DAV:   9    -0.296930209638E+03   -0.23586E-05   -0.20151E-05  2664   0.450E-02
   1 F= -.29693021E+03 E0= -.29693021E+03  d E =-.317101E-19
```

This is critic2's table, with the atoms in order of atomic number. Volumes are in bohr³, each of 0.14818 Å³. The last column has the valence electrons in each basin, and the columns cp, ncp and mult, which label the sites, aren't used. Nor are Pop and Lap, the sums of the whole density and its Laplacian, which the cusps spoil.

```
* Integrated atomic properties
# Integrable properties 1 to 4
# Id   cp   ncp   Name  Z   mult     Volume            Pop             Lap          electrons
  1    1    1      B    5   --   7.19056775E+00  2.51202347E+00  3.13167847E-01  5.21332360E-01
  2    2    2      B    5   --   7.17203437E+00  2.51060281E+00  3.16031019E-01  5.17305579E-01
  3    3    3      B    5   --   7.16282897E+00  2.51965263E+00  1.26501563E-01  5.17135512E-01
  4    4    4      B    5   --   7.19642854E+00  2.51411131E+00  1.29265059E-02  5.21534353E-01
  5    5    5      O    8   --   8.17305430E+01  9.57119729E+00  1.02831541E+00  7.56684721E+00
  6    6    6      O    8   --   8.17627682E+01  9.53555518E+00 -7.50396292E-01  7.56677501E+00
  7    7    7      F    9   --   8.09032217E+01  9.78131132E+00  7.98866139E-01  7.83934752E+00
  8    8    8      F    9   --   8.35272406E+01  9.88747872E+00  5.78170351E-01  7.84798670E+00
  9    9    9      F    9   --   8.35441542E+01  9.82437979E+00 -2.08489901E-01  7.84788555E+00
  10   10   10     F    9   --   8.08954511E+01  1.00373322E+01  9.02586033E-01  7.83932678E+00
  11   11   11     F    9   --   7.99701663E+01  9.81593689E+00 -1.76950021E+00  7.72060851E+00
  12   12   12     F    9   --   8.14378408E+01  9.89539224E+00 -3.79909271E+00  7.72359190E+00
  13   13   13     F    9   --   8.20219662E+01  9.81826624E+00 -1.08210551E+00  7.85094877E+00
  14   14   14     F    9   --   8.20346796E+01  9.79809362E+00  3.10378099E-01  7.85164440E+00
  15   15   15     F    9   --   8.20946158E+01  9.88753904E+00 -1.09116257E+00  7.85160330E+00
  16   16   16     F    9   --   8.20645413E+01  9.97529122E+00 -8.42397197E-01  7.85064834E+00
  17   17   17     F    9   --   7.78215823E+01  9.81129199E+00 -7.39271920E-02  7.84415727E+00
  18   18   18     F    9   --   8.57459418E+01  9.81952847E+00 -5.49749125E-01  7.84959097E+00
  19   19   19     F    9   --   8.57113529E+01  9.84610595E+00  9.09523246E-01  7.84970558E+00
  20   20   20     F    9   --   7.76725495E+01  9.80100549E+00 -8.02038957E-01  7.84407530E+00
  21   21   21     F    9   --   8.16213673E+01  9.68582610E+00  2.40716302E+00  7.72339800E+00
  22   22   22     F    9   --   8.02233298E+01  9.66493391E+00  3.66451350E+00  7.72065955E+00
  23   23   23     Ag   47  --   1.24696825E+02  4.45180198E+01  4.45251394E-01  1.82263087E+01
  24   24   24     Ag   47  --   1.24662474E+02  4.96803823E+01  9.09070239E-01  1.82264103E+01
  25   25   25     Ag   47  --   1.25847196E+02  4.48041309E+01 -2.71095193E+00  1.82388918E+01
  26   26   26     Ag   47  --   1.21446304E+02  4.45674928E+01  1.91573422E+00  1.82255904E+01
  27   27   27     Ag   47  --   1.21124228E+02  4.51108672E+01 -3.02470459E+00  1.82198637E+01
  28   28   28     Ag   47  --   1.19972026E+02  4.59889776E+01  2.51030788E+00  1.81884000E+01
  29   29   29     Ag   47  --   1.19925705E+02  4.47645871E+01 -4.17019053E-01  1.81884378E+01
  30   30   30     Ag   47  --   1.20989898E+02  4.46597643E+01 -2.69712375E-02  1.82199873E+01
------------------------------------------------------------------------------------------------
  Sum                            2.47816983E+03  5.50607078E+02 -5.89109664E-12  2.87999998E+02
```

critic2 took 4.4 s, reading the grids included, with 16 threads (Intel(R) Xeon(R) Processor @ 2.80GHz).

The basins hold 288.000 of the cell's 288 valence electrons, and fill 367.23 of its 367.23 Å³. An atom's charge is the valence count that the calculation gives it, less the electrons N in its basin. Its radius is that of a sphere of the basin's volume.

| Site | Atoms | Fractional position | Valence | N | Charge (e) | Volume (Å³) | Radius (Å) |
| --- | --- | --- | --- | --- | --- | --- | --- |
| Ag1 | 1 | 0.538 0.753 0.926 | 19 | 18.226 | +0.774 | 18.48 | 1.64 |
| Ag2 | 1 | 0.582 0.289 0.062 | 19 | 18.226 | +0.774 | 18.47 | 1.64 |
| Ag3 | 1 | 0.058 0.517 0.994 | 19 | 18.239 | +0.761 | 18.65 | 1.65 |
| Ag4 | 1 | 0.059 0.017 0.995 | 19 | 18.226 | +0.774 | 18.00 | 1.63 |
| Ag5 | 1 | 0.282 0.961 0.658 | 19 | 18.220 | +0.780 | 17.95 | 1.62 |
| Ag6 | 1 | 0.465 0.614 0.327 | 19 | 18.188 | +0.812 | 17.78 | 1.62 |
| Ag7 | 1 | 0.658 0.432 0.661 | 19 | 18.188 | +0.812 | 17.77 | 1.62 |
| Ag8 | 1 | 0.841 0.084 0.331 | 19 | 18.220 | +0.780 | 17.93 | 1.62 |
| B1 | 1 | 0.792 0.005 0.658 | 3 | 0.521 | +2.479 | 1.07 | 0.63 |
| B2 | 1 | 0.986 0.689 0.348 | 3 | 0.517 | +2.483 | 1.06 | 0.63 |
| B3 | 1 | 0.137 0.355 0.641 | 3 | 0.517 | +2.483 | 1.06 | 0.63 |
| B4 | 1 | 0.331 0.039 0.330 | 3 | 0.521 | +2.478 | 1.07 | 0.63 |
| O1 | 1 | 0.940 0.150 0.576 | 6 | 7.567 | -1.567 | 12.11 | 1.42 |
| O2 | 1 | 0.183 0.894 0.413 | 6 | 7.567 | -1.567 | 12.12 | 1.42 |
| F1 | 1 | 0.540 0.191 0.420 | 7 | 7.839 | -0.839 | 11.99 | 1.42 |
| F2 | 1 | 0.293 0.416 0.544 | 7 | 7.848 | -0.848 | 12.38 | 1.43 |
| F3 | 1 | 0.830 0.628 0.444 | 7 | 7.848 | -0.848 | 12.38 | 1.44 |
| F4 | 1 | 0.583 0.853 0.568 | 7 | 7.839 | -0.839 | 11.99 | 1.42 |
| F5 | 1 | 0.763 0.564 0.909 | 7 | 7.721 | -0.721 | 11.85 | 1.41 |
| F6 | 1 | 0.802 0.103 0.091 | 7 | 7.724 | -0.724 | 12.07 | 1.42 |
| F7 | 1 | 0.874 0.713 0.217 | 7 | 7.851 | -0.851 | 12.15 | 1.43 |
| F8 | 1 | 0.744 0.127 0.774 | 7 | 7.852 | -0.852 | 12.16 | 1.43 |
| F9 | 1 | 0.378 0.918 0.214 | 7 | 7.852 | -0.852 | 12.17 | 1.43 |
| F10 | 1 | 0.249 0.331 0.772 | 7 | 7.851 | -0.851 | 12.16 | 1.43 |
| F11 | 1 | 0.880 0.872 0.723 | 7 | 7.844 | -0.844 | 11.53 | 1.40 |
| F12 | 1 | 0.038 0.508 0.308 | 7 | 7.850 | -0.850 | 12.71 | 1.45 |
| F13 | 1 | 0.084 0.536 0.680 | 7 | 7.850 | -0.850 | 12.70 | 1.45 |
| F14 | 1 | 0.243 0.173 0.266 | 7 | 7.844 | -0.844 | 11.51 | 1.40 |
| F15 | 1 | 0.319 0.940 0.897 | 7 | 7.723 | -0.723 | 12.09 | 1.42 |
| F16 | 1 | 0.358 0.478 0.080 | 7 | 7.721 | -0.721 | 11.89 | 1.42 |

For an error bar the charges were found again in r²SCAN with lighter settings: 500 eV, a 2×2×2 mesh, a grid of 80×80×120 points and no rVV10.

```
* Integrated atomic properties
# Integrable properties 1 to 4
# Id   cp   ncp   Name  Z   mult     Volume            Pop             Lap          electrons
  1    1    1      B    5   --   7.29744745E+00  2.52349061E+00 -2.17531672E-01  5.30797824E-01
  2    2    2      B    5   --   7.28547222E+00  2.52560464E+00  1.05275223E-01  5.26869354E-01
  3    3    3      B    5   --   7.28020117E+00  2.51942779E+00  3.53300977E-01  5.27031260E-01
  4    4    4      B    5   --   7.30476094E+00  2.51538836E+00  1.23665014E-01  5.31016629E-01
  5    5    5      O    8   --   8.16600712E+01  9.70226255E+00 -7.85791577E-01  7.56071390E+00
  6    6    6      O    8   --   8.16900007E+01  9.49258588E+00  2.16346265E-01  7.56055975E+00
  7    7    7      F    9   --   8.10091151E+01  9.82357672E+00  2.46222418E+00  7.83784320E+00
  8    8    8      F    9   --   8.34947382E+01  9.80813343E+00  1.02190282E+00  7.84592980E+00
  9    9    9      F    9   --   8.35371556E+01  9.80149145E+00  3.68977471E-01  7.84614730E+00
  10   10   10     F    9   --   8.10307326E+01  9.76900488E+00  3.10401263E+00  7.83797117E+00
  11   11   11     F    9   --   7.98698493E+01  1.01319851E+01 -1.70408398E+01  7.72315996E+00
  12   12   12     F    9   --   8.13212338E+01  9.90628112E+00  1.12282376E+00  7.72646434E+00
  13   13   13     F    9   --   8.18890622E+01  1.02536328E+01 -2.15355522E+00  7.84730071E+00
  14   14   14     F    9   --   8.18821691E+01  9.81234879E+00 -1.22016415E+00  7.84773612E+00
  15   15   15     F    9   --   8.19482517E+01  9.76056293E+00 -3.81839944E+00  7.84775188E+00
  16   16   16     F    9   --   8.19384738E+01  9.75210075E+00 -1.89081846E+00  7.84684551E+00
  17   17   17     F    9   --   7.76754820E+01  9.77391319E+00  8.60906452E-01  7.84092653E+00
  18   18   18     F    9   --   8.56295460E+01  9.88645115E+00 -2.37988542E+00  7.84636844E+00
  19   19   19     F    9   --   8.55908612E+01  9.84212965E+00 -2.34890636E-01  7.84640926E+00
  20   20   20     F    9   --   7.75058738E+01  9.80552212E+00  7.04492707E-01  7.84054704E+00
  21   21   21     F    9   --   8.15258095E+01  9.63289327E+00 -2.57351451E+01  7.72648016E+00
  22   22   22     F    9   --   8.01153451E+01  9.60761466E+00  1.11018827E+00  7.72310895E+00
  23   23   23     Ag   47  --   1.24744277E+02  5.12438085E+01  3.76645988E+01  1.82247155E+01
  24   24   24     Ag   47  --   1.24702479E+02  4.40574949E+01 -6.33695813E-01  1.82248623E+01
  25   25   25     Ag   47  --   1.25949066E+02  4.42870135E+01  1.27411618E+00  1.82382686E+01
  26   26   26     Ag   47  --   1.21509740E+02  4.39760157E+01  6.08437205E-01  1.82246380E+01
  27   27   27     Ag   47  --   1.21257134E+02  4.48818818E+01  1.96535833E+00  1.82196764E+01
  28   28   28     Ag   47  --   1.20214784E+02  4.70754466E+01  3.18862206E+00  1.81899220E+01
  29   29   29     Ag   47  --   1.20179996E+02  4.40900517E+01  1.16804845E+00  1.81900329E+01
  30   30   30     Ag   47  --   1.21130700E+02  4.41817086E+01 -1.31257958E+00  1.82199011E+01
------------------------------------------------------------------------------------------------
  Sum                            2.47816983E+03  5.50439823E+02  4.12847534E-12  2.87999996E+02
```

critic2 took 3.6 s, reading the grids included, with 16 threads (Intel(R) Xeon(R) Processor).

Then they were found with those settings in the hybrid HSE06.

```
       N       E                     dE             d eps       ncg     rms          rms(c)
DAV:   1    -0.146608363145E+03   -0.14661E+03   -0.23447E+00  3268   0.979E+00    0.106E+00
DAV:   2    -0.146636956901E+03   -0.28594E-01   -0.22621E-01  3932   0.326E+00    0.878E-01
DAV:   3    -0.146628162674E+03    0.87942E-02   -0.26007E-02  3588   0.112E+00    0.573E-01
DAV:   4    -0.146624810645E+03    0.33520E-02   -0.70564E-03  2682   0.601E-01    0.385E-01
DAV:   5    -0.146623730684E+03    0.10800E-02   -0.26384E-03  1736   0.286E-01    0.281E-01
DAV:   6    -0.146623302416E+03    0.42827E-03   -0.11306E-03  1370   0.184E-01    0.207E-01
DAV:   7    -0.146623129465E+03    0.17295E-03   -0.61183E-04  1298   0.188E-01    0.156E-01
DAV:   8    -0.146623073792E+03    0.55672E-04   -0.56139E-04  1280   0.168E-01    0.115E-01
DAV:   9    -0.146623082401E+03   -0.86085E-05   -0.47137E-04  1258   0.157E-01    0.862E-02
DAV:  10    -0.146623111952E+03   -0.29551E-04   -0.37391E-04  1246   0.139E-01    0.647E-02
DAV:  11    -0.146623145530E+03   -0.33578E-04   -0.28730E-04  1240   0.123E-01    0.488E-02
DAV:  12    -0.146623174227E+03   -0.28697E-04   -0.20427E-04  1236   0.104E-01    0.373E-02
DAV:  13    -0.146623195919E+03   -0.21692E-04   -0.14286E-04  1234   0.888E-02    0.286E-02
DAV:  14    -0.146623211368E+03   -0.15449E-04   -0.96650E-05  1234   0.719E-02
   1 F= -.14662321E+03 E0= -.14662321E+03  d E =-.969423E-37
```

```
* Integrated atomic properties
# Integrable properties 1 to 4
# Id   cp   ncp   Name  Z   mult     Volume            Pop             Lap          electrons
  1    1    1      B    5   --   7.49931217E+00  2.54200127E+00 -2.32866077E-01  5.49241901E-01
  2    2    2      B    5   --   7.48967108E+00  2.54408229E+00  1.03580615E-01  5.45275721E-01
  3    3    3      B    5   --   7.48441141E+00  2.53793984E+00  3.41178569E-01  5.45474069E-01
  4    4    4      B    5   --   7.50698901E+00  2.53391122E+00  1.13599719E-01  5.49476210E-01
  5    5    5      O    8   --   8.16320127E+01  9.69488089E+00 -9.81451865E-01  7.55307495E+00
  6    6    6      O    8   --   8.16615260E+01  9.48527826E+00  9.10111970E-02  7.55289449E+00
  7    7    7      F    9   --   8.13066020E+01  9.82438827E+00  2.28768084E+00  7.83840127E+00
  8    8    8      F    9   --   8.37270530E+01  9.80850284E+00  9.78215372E-01  7.84601568E+00
  9    9    9      F    9   --   8.37680874E+01  9.80187169E+00  4.68352622E-01  7.84623992E+00
  10   10   10     F    9   --   8.13281059E+01  9.76981676E+00  3.79762135E+00  7.83851298E+00
  11   11   11     F    9   --   8.03650286E+01  1.01498952E+01 -1.69026443E+01  7.74112269E+00
  12   12   12     F    9   --   8.18321674E+01  9.92433154E+00  1.13493816E+00  7.74440818E+00
  13   13   13     F    9   --   8.23322079E+01  1.02555094E+01 -2.20837568E+00  7.84939060E+00
  14   14   14     F    9   --   8.23074548E+01  9.81402341E+00 -1.19154525E+00  7.84943928E+00
  15   15   15     F    9   --   8.23805218E+01  9.76228661E+00 -3.62015320E+00  7.84948265E+00
  16   16   16     F    9   --   8.23904005E+01  9.75421878E+00 -1.97197209E+00  7.84897533E+00
  17   17   17     F    9   --   7.78841096E+01  9.77519006E+00  8.17443039E-01  7.84207633E+00
  18   18   18     F    9   --   8.59456837E+01  9.88708911E+00 -2.28229957E+00  7.84691481E+00
  19   19   19     F    9   --   8.59076422E+01  9.84275674E+00 -1.28531174E-01  7.84692927E+00
  20   20   20     F    9   --   7.77137239E+01  9.80679236E+00  7.99961678E-01  7.84170051E+00
  21   21   21     F    9   --   8.20374484E+01  9.65101434E+00 -2.48546880E+01  7.74435339E+00
  22   22   22     F    9   --   8.06136995E+01  9.62581841E+00  1.05489465E+00  7.74111614E+00
  23   23   23     Ag   47  --   1.23935111E+02  5.12257596E+01  3.62010162E+01  1.82071754E+01
  24   24   24     Ag   47  --   1.23891581E+02  4.40392468E+01 -6.31557189E-01  1.82072451E+01
  25   25   25     Ag   47  --   1.24999760E+02  4.42662140E+01  7.36742033E-01  1.82181408E+01
  26   26   26     Ag   47  --   1.20683556E+02  4.39575064E+01  5.78197281E-01  1.82066877E+01
  27   27   27     Ag   47  --   1.20448163E+02  4.48662757E+01  2.13510246E+00  1.82041469E+01
  28   28   28     Ag   47  --   1.19403020E+02  4.70561260E+01  3.22458642E+00  1.81708002E+01
  29   29   29     Ag   47  --   1.19370629E+02  4.40707338E+01  1.28763815E+00  1.81709479E+01
  30   30   30     Ag   47  --   1.20324149E+02  4.41659724E+01 -1.14567593E+00  1.82043354E+01
------------------------------------------------------------------------------------------------
  Sum                            2.47816983E+03  5.50439434E+02  3.83493237E-12  2.87999996E+02
```

The error bar is the root of the sum of the squares of the two changes in each element's mean. It covers the settings and the choice between these two functionals, and not the choice of how to divide space.

| Element | First run (e) | Lighter settings (e) | HSE06 (e) | ± |
| --- | --- | --- | --- | --- |
| Ag | +0.783 | +0.784 | +0.801 | 0.018 |
| B | +2.481 | +2.471 | +2.453 | 0.021 |
| O | -1.567 | -1.561 | -1.553 | 0.010 |
| F | -0.816 | -0.814 | -0.820 | 0.005 |

Hirshfeld's rule divides space otherwise. It shares the density at each point among the atoms in proportion to their free, neutral densities, and usually gives smaller charges. Here it was applied to the smooth valence density of the first run.

```
* Integrated atomic properties
# Integrable properties 1 to 4
# Id   cp   ncp   Name  Z   mult     Volume            Pop             Lap          electrons
  1    1    1      B    5   --   6.24029220E+01  4.76074085E+00  6.45506293E+00  2.79166588E+00
  2    2    2      B    5   --   6.49977217E+01  4.76086042E+00  6.41601915E+00  2.78898363E+00
  3    3    3      B    5   --   6.49085375E+01  4.77047820E+00  6.45622669E+00  2.78942579E+00
  4    4    4      B    5   --   6.23033081E+01  4.76274055E+00  6.42722706E+00  2.79174424E+00
  5    5    5      O    8   --   5.11027248E+01  8.26546330E+00 -2.69946314E+00  6.24983505E+00
  6    6    6      O    8   --   5.11161490E+01  8.22977905E+00 -2.69245830E+00  6.24973259E+00
  7    7    7      F    9   --   5.73611817E+01  9.09295016E+00 -2.41823887E+00  7.14566411E+00
  8    8    8      F    9   --   5.87212816E+01  9.19668723E+00 -2.40545448E+00  7.15177292E+00
  9    9    9      F    9   --   5.87166396E+01  9.13370452E+00 -2.39145204E+00  7.15180176E+00
  10   10   10     F    9   --   5.73633753E+01  9.34907411E+00 -2.45989845E+00  7.14574039E+00
  11   11   11     F    9   --   5.77598095E+01  9.36624501E+00 -1.80860465E+00  7.27080579E+00
  12   12   12     F    9   --   5.84911108E+01  9.44478122E+00 -1.80934978E+00  7.27286906E+00
  13   13   13     F    9   --   5.82316382E+01  9.12638396E+00 -2.41564572E+00  7.15430405E+00
  14   14   14     F    9   --   5.81766295E+01  9.10436955E+00 -2.41781509E+00  7.15299498E+00
  15   15   15     F    9   --   5.82579035E+01  9.19409848E+00 -2.43299961E+00  7.15325411E+00
  16   16   16     F    9   --   5.82920337E+01  9.28347462E+00 -2.44265657E+00  7.15405726E+00
  17   17   17     F    9   --   5.56413293E+01  9.11758495E+00 -2.44095335E+00  7.14538362E+00
  18   18   18     F    9   --   5.97358156E+01  9.12868481E+00 -2.40556563E+00  7.15350474E+00
  19   19   19     F    9   --   5.97247203E+01  9.15523401E+00 -2.40543048E+00  7.15357845E+00
  20   20   20     F    9   --   5.55914504E+01  9.10739790E+00 -2.43766078E+00  7.14541021E+00
  21   21   21     F    9   --   5.85955993E+01  9.23555592E+00 -1.79441210E+00  7.27301242E+00
  22   22   22     F    9   --   5.79044761E+01  9.21560000E+00 -1.79425814E+00  7.27121132E+00
  23   23   23     Ag   47  --   1.50281736E+02  4.49871110E+01  1.99966525E+00  1.86953213E+01
  24   24   24     Ag   47  --   1.50228975E+02  5.01492872E+01  1.99026752E+00  1.86952359E+01
  25   25   25     Ag   47  --   1.51463004E+02  4.52527645E+01  1.90489311E+00  1.86874835E+01
  26   26   26     Ag   47  --   1.47818103E+02  4.50359898E+01  2.00720752E+00  1.86940087E+01
  27   27   27     Ag   47  --   1.47547068E+02  4.55661318E+01  1.89127549E+00  1.86747201E+01
  28   28   28     Ag   47  --   1.49081283E+02  4.64615468E+01  2.11327887E+00  1.86607106E+01
  29   29   29     Ag   47  --   1.49005781E+02  4.52372679E+01  2.11684732E+00  1.86608606E+01
  30   30   30     Ag   47  --   1.47347520E+02  4.51150901E+01  1.89434630E+00  1.86749055E+01
------------------------------------------------------------------------------------------------
  Sum                            2.47816983E+03  5.50607078E+02 -5.11632958E-10  2.87999998E+02
```

critic2 took 13.0 s, reading the grids included, with 16 threads (Intel(R) Xeon(R) Processor @ 2.80GHz).

| Element | Valence | Mean N | Hirshfeld charge (e) | Bader charge (e) |
| --- | --- | --- | --- | --- |
| Ag | 19 | 18.680 | +0.320 | +0.783 |
| B | 3 | 2.790 | +0.210 | +2.481 |
| O | 6 | 6.250 | -0.250 | -1.567 |
| F | 7 | 7.181 | -0.181 | -0.816 |

The nominal charges are oxidation states that were assumed with the composition, and not calculated, so they need not be this structure's. Against them the mean Bader charges are Ag +0.78 for +1 (78%), B +2.48 for +3 (83%), O -1.57 for -2 (78%) and F -0.82 for -1 (82%).

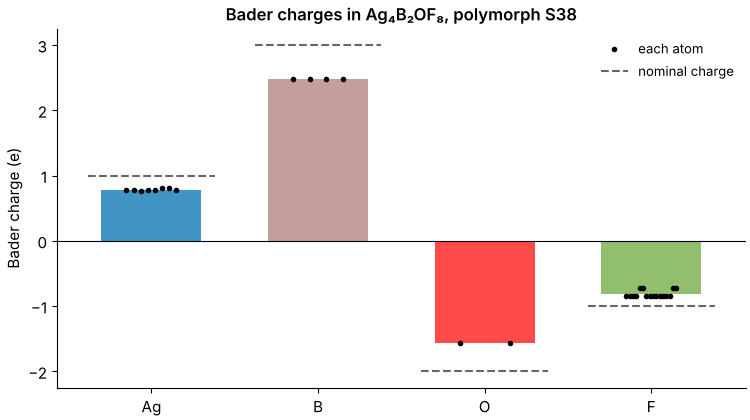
The Bader charge of each atom (dots) and each element's mean (bars), with the assumed nominal charges (dashed).

Neighbours are pairs with no third atom in the sphere that they span, and within 1.2 times either atom's nearest distance, with each distance scaled by the two covalent radii. A contact with under a fifth of the density of the densest one between the same elements is left out, as is one whose line dips twice. Along each pair's straight line the density of all electrons was interpolated, and its least value found. That lies close to the bond critical point of an unbent bond. It is low where closed shells touch, and higher where electrons are shared. Its place divides the distance into two radii.

| Pair | Distance (Å) | In the cell | Least density (e/Å³) | First radius (Å) | Second radius (Å) |
| --- | --- | --- | --- | --- | --- |
| B1–O1 | 1.413 | 1 | 1.288 | 0.47 | 0.95 |
| B4–O2 | 1.413 | 1 | 1.287 | 0.47 | 0.95 |
| B2–O2 | 1.422 | 1 | 1.255 | 0.47 | 0.95 |
| B3–O1 | 1.422 | 1 | 1.255 | 0.47 | 0.95 |
| B3–F2 | 1.409 | 1 | 1.111 | 0.46 | 0.94 |
| B2–F3 | 1.410 | 1 | 1.110 | 0.47 | 0.94 |
| B1–F4 | 1.413 | 1 | 1.099 | 0.47 | 0.95 |
| B4–F1 | 1.413 | 1 | 1.099 | 0.47 | 0.95 |
| B3–F13 | 1.416 | 1 | 1.095 | 0.47 | 0.95 |
| B2–F12 | 1.417 | 1 | 1.093 | 0.47 | 0.95 |
| B1–F11 | 1.424 | 1 | 1.072 | 0.47 | 0.95 |
| B4–F14 | 1.424 | 1 | 1.071 | 0.47 | 0.95 |
| B1–F8 | 1.427 | 1 | 1.063 | 0.47 | 0.96 |
| B4–F9 | 1.428 | 1 | 1.062 | 0.47 | 0.96 |
| B2–F7 | 1.434 | 1 | 1.044 | 0.47 | 0.96 |
| B3–F10 | 1.434 | 1 | 1.045 | 0.47 | 0.96 |
| Ag5–O2 | 2.264 | 1 | 0.391 | 1.18 | 1.09 |
| Ag8–O1 | 2.265 | 1 | 0.391 | 1.18 | 1.09 |
| Ag3–F16 | 2.214 | 1 | 0.395 | 1.17 | 1.04 |
| Ag3–F5 | 2.216 | 1 | 0.393 | 1.17 | 1.04 |
| Ag5–F15 | 2.263 | 1 | 0.352 | 1.20 | 1.06 |
| Ag4–F6 | 2.264 | 1 | 0.353 | 1.20 | 1.06 |
| Ag8–F6 | 2.264 | 1 | 0.351 | 1.20 | 1.06 |
| Ag4–F15 | 2.265 | 1 | 0.352 | 1.20 | 1.06 |
| Ag6–F16 | 2.306 | 1 | 0.320 | 1.22 | 1.08 |
| Ag7–F5 | 2.307 | 1 | 0.319 | 1.22 | 1.08 |
| Ag1–F15 | 2.316 | 1 | 0.312 | 1.23 | 1.09 |
| Ag2–F6 | 2.322 | 1 | 0.308 | 1.23 | 1.09 |
| Ag2–F16 | 2.346 | 1 | 0.291 | 1.24 | 1.10 |
| Ag1–F5 | 2.352 | 1 | 0.287 | 1.25 | 1.11 |
| Ag1–F16 | 2.428 | 1 | 0.248 | 1.29 | 1.14 |
| Ag2–F15 | 2.429 | 1 | 0.248 | 1.29 | 1.14 |
| Ag2–F5 | 2.432 | 1 | 0.246 | 1.29 | 1.14 |
| Ag1–F6 | 2.435 | 1 | 0.245 | 1.29 | 1.14 |
| Ag6–F4 | 2.447 | 1 | 0.217 | 1.30 | 1.15 |
| Ag7–F1 | 2.450 | 1 | 0.216 | 1.30 | 1.15 |
| Ag7–F2 | 2.523 | 1 | 0.191 | 1.34 | 1.19 |
| Ag6–F3 | 2.525 | 1 | 0.190 | 1.34 | 1.19 |
| Ag4–F14 | 2.578 | 1 | 0.170 | 1.37 | 1.21 |
| Ag6–Ag8 | 3.024 | 1 | 0.141 | 1.51 | 1.51 |
| Ag5–Ag7 | 3.030 | 1 | 0.139 | 1.51 | 1.51 |
| Ag2–Ag3 | 3.042 | 1 | 0.122 | 1.52 | 1.52 |
| Ag1–Ag3 | 3.056 | 1 | 0.119 | 1.53 | 1.53 |
| Ag1–Ag4 | 3.086 | 1 | 0.111 | 1.54 | 1.54 |
| Ag2–Ag4 | 3.095 | 1 | 0.109 | 1.55 | 1.55 |
| Ag3–Ag4 | 3.332 | 1 | 0.069 | 1.67 | 1.67 |
| Ag3–Ag4 | 3.338 | 1 | 0.069 | 1.67 | 1.67 |

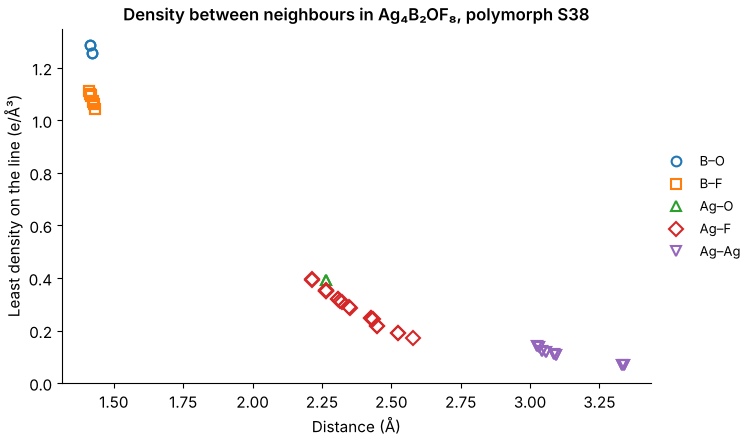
The least electron density on the straight line between each pair of neighbours, against their distance.

This is the density in e/Å³ along the densest contact of each pair of elements, against the share of the way from the first atom to the second.

| Share | B–O, 1.41 Å | B–F, 1.41 Å | Ag–O, 2.26 Å | Ag–F, 2.21 Å | Ag–Ag, 3.02 Å |
| --- | --- | --- | --- | --- | --- |
| 0.15 | 10.7 | 10.7 | 22 | 23.2 | 13.6 |
| 0.20 | 3.68 | 3.6 | 14.1 | 14.7 | 6.18 |
| 0.25 | 1.77 | 1.64 | 7.87 | 8.45 | 2.45 |
| 0.30 | 1.32 | 1.16 | 3.86 | 4.23 | 1.01 |
| 0.35 | 1.31 | 1.13 | 1.86 | 2.05 | 0.466 |
| 0.40 | 1.44 | 1.26 | 0.941 | 1.04 | 0.249 |
| 0.45 | 1.65 | 1.49 | 0.543 | 0.586 | 0.164 |
| 0.50 | 1.95 | 1.83 | 0.402 | 0.415 | 0.141 |
| 0.55 | 2.34 | 2.31 | 0.411 | 0.407 | 0.168 |
| 0.60 | 2.86 | 3.01 | 0.539 | 0.531 | 0.26 |
| 0.65 | 3.57 | 4.01 | 0.825 | 0.836 | 0.483 |
| 0.70 | 4.47 | 5.43 | 1.36 | 1.45 | 1.03 |
| 0.75 | 5.54 | 7.32 | 2.28 | 2.6 | 2.46 |
| 0.80 | 6.87 | 9.63 | 3.79 | 4.7 | 6.17 |
| 0.85 | 10.7 | 13.5 | 5.91 | 8.1 | 13.5 |

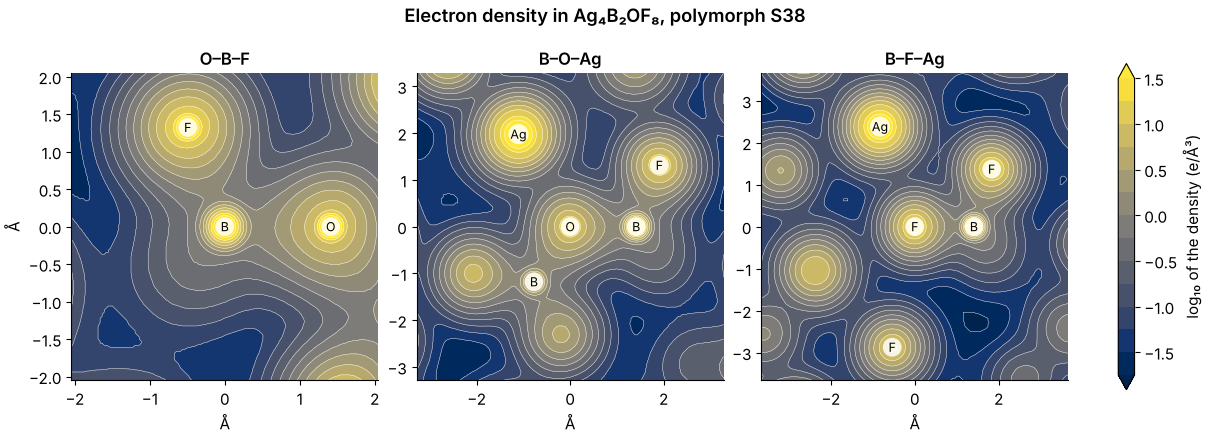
The density of all electrons in planes through O–B–F, B–O–Ag and B–F–Ag, with contours a quarter of a decade apart. Atoms within 0.35 Å of a plane are labelled.

The electron localisation function, ELF, is near 1 where electrons pair, 0.5 in a uniform gas, and near 0 between closed shells. It was found from the smooth valence orbitals on a grid of 40×40×56 points, so it is only qualitative near a nucleus, and means nothing inside the cores. These are its values along the same lines.

| Share | B–O | B–F | Ag–O | Ag–F | Ag–Ag |
| --- | --- | --- | --- | --- | --- |
| 0.25 | 0.46 | 0.31 | 0.62 | 0.62 | 0.52 |
| 0.30 | 0.68 | 0.52 | 0.55 | 0.56 | 0.39 |
| 0.35 | 0.81 | 0.69 | 0.42 | 0.44 | 0.27 |
| 0.40 | 0.87 | 0.79 | 0.25 | 0.28 | 0.17 |
| 0.45 | 0.89 | 0.83 | 0.12 | 0.13 | 0.10 |
| 0.50 | 0.90 | 0.85 | 0.09 | 0.07 | 0.08 |
| 0.55 | 0.89 | 0.85 | 0.16 | 0.12 | 0.12 |
| 0.60 | 0.87 | 0.84 | 0.43 | 0.33 | 0.20 |
| 0.65 | 0.84 | 0.81 | 0.74 | 0.61 | 0.29 |
| 0.70 | 0.78 | 0.77 | 0.85 | 0.78 | 0.40 |
| 0.75 | 0.69 | 0.70 | 0.87 | 0.82 | 0.52 |

| Pair | Mean ELF where the density is least |
| --- | --- |
| B–O | 0.77 |
| B–F | 0.62 |
| Ag–O | 0.10 |
| Ag–F | 0.06 |
| Ag–Ag | 0.06 |

Only the outer shell of B counts in this ELF, which raises it beside that element even where a bond is ionic. A high value there doesn't show covalent bonding.

Its maxima above 0.6 that lie over 0.45 Å from every nucleus mark bonding pairs, lone pairs, or the closed outer shell of an anion or a cation. One this close to a heavy atom can lie inside its core. In a void with almost no density the function is unreliable. Those over 0.5 Å beyond the nearest atom's covalent radius aren't listed. This is the highest beside each site.

| Nearest site | ELF | Fractional position | Distance (Å) | Next nearest | Its distance (Å) |
| --- | --- | --- | --- | --- | --- |
| O1 | 0.89 | 0.025 0.250 0.607 | 0.66 | B3 | 0.77 |
| B1 | 0.89 | 0.875 0.075 0.625 | 0.68 | O1 | 0.75 |
| O2 | 0.89 | 0.250 0.975 0.375 | 0.69 | B4 | 0.73 |
| F4 | 0.86 | 0.550 0.775 0.589 | 0.54 | B1 | 1.66 |
| F1 | 0.86 | 0.575 0.275 0.411 | 0.52 | B4 | 1.71 |
| F2 | 0.86 | 0.275 0.350 0.500 | 0.53 | B3 | 1.69 |
| F3 | 0.86 | 0.850 0.675 0.500 | 0.55 | B2 | 1.76 |
| F9 | 0.86 | 0.425 0.975 0.179 | 0.55 | B4 | 1.70 |
| F7 | 0.86 | 0.925 0.750 0.179 | 0.53 | B2 | 1.73 |
| F8 | 0.86 | 0.675 0.075 0.804 | 0.56 | B1 | 1.76 |
| F10 | 0.86 | 0.200 0.275 0.804 | 0.53 | B3 | 1.75 |
| F14 | 0.86 | 0.200 0.200 0.304 | 0.54 | B4 | 1.68 |
| F11 | 0.86 | 0.950 0.875 0.696 | 0.55 | B1 | 1.67 |
| F12 | 0.86 | 0.025 0.475 0.250 | 0.55 | B2 | 1.74 |
| F13 | 0.86 | 0.100 0.600 0.643 | 0.56 | B3 | 1.75 |
| F5 | 0.84 | 0.825 0.650 0.911 | 0.54 | Ag3 | 2.23 |
| F6 | 0.84 | 0.725 0.025 0.071 | 0.54 | Ag1 | 1.95 |
| F15 | 0.84 | 0.250 0.850 0.893 | 0.57 | Ag4 | 2.24 |
| F16 | 0.84 | 0.300 0.400 0.089 | 0.52 | Ag3 | 2.23 |
| Ag1 | 0.63 | 0.600 0.825 0.964 | 0.54 | F6 | 1.90 |
| Ag4 | 0.63 | 0.125 0.000 0.982 | 0.52 | F15 | 1.75 |
| Ag2 | 0.63 | 0.525 0.325 0.071 | 0.54 | F16 | 1.81 |
| Ag7 | 0.63 | 0.675 0.475 0.714 | 0.52 | F5 | 1.81 |
| Ag8 | 0.63 | 0.850 0.125 0.286 | 0.52 | F6 | 1.80 |
| Ag6 | 0.63 | 0.550 0.625 0.339 | 0.54 | F3 | 2.01 |
| Ag3 | 0.63 | 0.125 0.500 0.982 | 0.52 | F16 | 1.80 |
| Ag5 | 0.62 | 0.250 0.900 0.696 | 0.56 | F15 | 1.85 |

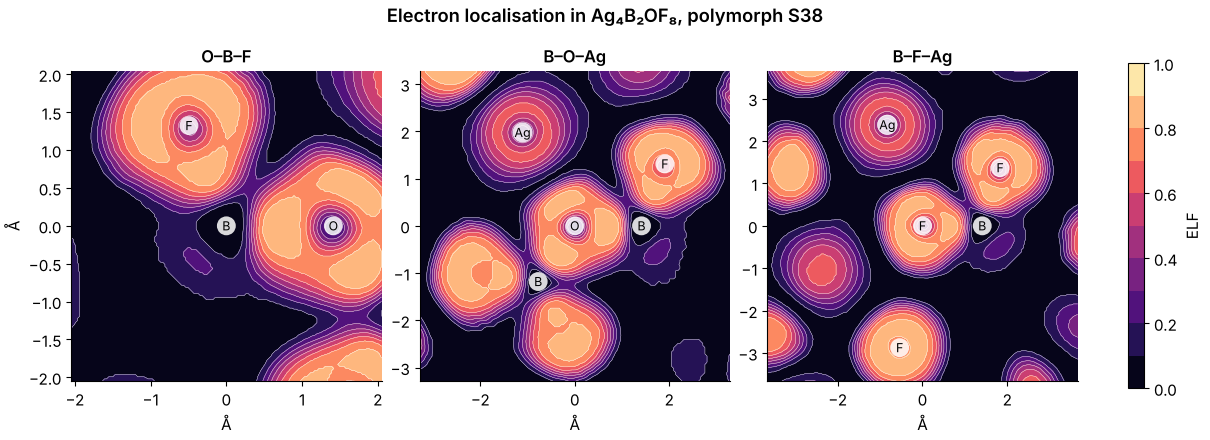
The electron localisation function of the valence electrons in planes through O–B–F, B–O–Ag and B–F–Ag. Atoms within 0.35 Å of a plane are labelled, and values inside their cores mean nothing. Any specks or ragged edges where the density is low are numerical noise.

VASP averages an electron's electrostatic energy in the smooth density over a small sphere round each nucleus. Between atoms of one element, a lower energy tends to bind the core electrons more tightly. It isn't a core level, which also feels exchange and correlation, and the true shape of the atom's own shells inside its sphere. So calculated core levels can split by more or less. These are VASP's values in eV, with the atoms in order of atomic number.

```
 average (electrostatic) potential at core
       1 -32.0292       2 -31.9754       3 -31.9699       4 -32.0328       5-121.5272
       6-121.5307       7-120.3397       8-120.1635       9-120.1650      10-120.3366
      11-118.8126      12-118.7712      13-120.2095      14-120.2368      15-120.2325
      16-120.2111      17-120.2735      18-120.1187      19-120.1156      20-120.2724
      21-118.7628      22-118.8024      23 -94.4488      24 -94.4519      25 -94.7767
      26 -94.5583      27 -94.5225      28 -94.5927      29 -94.5906      30 -94.5278
```

| Site | Energy at the core (eV) | Below the element's mean (eV) | Madelung potential of the Bader charges (V) | Of the nominal charges (V) |
| --- | --- | --- | --- | --- |
| Ag1 | -94.449 | -0.11 | -8.55 | -11.28 |
| Ag2 | -94.452 | -0.11 | -8.55 | -11.28 |
| Ag3 | -94.777 | +0.22 | -8.29 | -10.98 |
| Ag4 | -94.558 | 0.00 | -8.60 | -11.25 |
| Ag5 | -94.522 | -0.04 | -8.11 | -10.32 |
| Ag6 | -94.593 | +0.03 | -8.35 | -10.14 |
| Ag7 | -94.591 | +0.03 | -8.35 | -10.15 |
| Ag8 | -94.528 | -0.03 | -8.10 | -10.30 |
| B1 | -32.029 | +0.03 | -30.99 | -37.52 |
| B2 | -31.975 | -0.03 | -31.09 | -37.52 |
| B3 | -31.970 | -0.03 | -31.10 | -37.54 |
| B4 | -32.033 | +0.03 | -30.97 | -37.50 |
| O1 | -121.527 | 0.00 | +27.46 | +34.22 |
| O2 | -121.531 | 0.00 | +27.46 | +34.22 |
| F1 | -120.340 | +0.48 | +13.81 | +16.80 |
| F2 | -120.163 | +0.30 | +13.53 | +16.36 |
| F3 | -120.165 | +0.30 | +13.53 | +16.36 |
| F4 | -120.337 | +0.47 | +13.81 | +16.79 |
| F5 | -118.813 | -1.05 | +6.11 | +8.35 |
| F6 | -118.771 | -1.09 | +6.17 | +8.43 |
| F7 | -120.210 | +0.35 | +13.94 | +16.61 |
| F8 | -120.237 | +0.37 | +13.94 | +16.59 |
| F9 | -120.233 | +0.37 | +13.94 | +16.59 |
| F10 | -120.211 | +0.35 | +13.93 | +16.60 |
| F11 | -120.273 | +0.41 | +13.31 | +15.97 |
| F12 | -120.119 | +0.25 | +13.34 | +16.02 |
| F13 | -120.116 | +0.25 | +13.35 | +16.02 |
| F14 | -120.272 | +0.41 | +13.31 | +15.97 |
| F15 | -118.763 | -1.10 | +6.14 | +8.40 |
| F16 | -118.802 | -1.06 | +6.09 | +8.32 |

The Madelung potentials are Ewald sums over point charges at the other nuclei. A higher one binds electrons more tightly, but it leaves out the atom's own charge and the shapes of its neighbours, so it need not follow small shifts. Their energy, E = ½ Σ qV, is -10.05 eV per atom with the Bader charges and -15.05 with the nominal ones.
